# Bound pairs of defects: Np5Ge4F28, polymorph S4

The nominal charges in Np5Ge4F28 are Np +4, Ge +2 and F -1.

Defects of opposite charge attract, and two antisites that undo each other can sit side by side. So the cheapest neutral exchanges or pairs of vacancies were put in one cell and relaxed, the first on its chosen site and the second on the nearest site of its kind. A vacancy near its own interstitial wasn't tried. Such a pair may heal, but where it doesn't it can be much cheaper than the two apart. Such a cell is neutral, but its dipole still meets its images. That is taken away as for two point charges, of the size that the two have when apart, in the static permittivity, and half of it joins the error bar, taken at their nominal charges if those are larger.

The supercell of 74 atoms, the settings of VASP's r²SCAN+rVV10+U, the formation energy and the crystal's chemical potentials are those of the native point defects. There the perfect cell's energy was −1333.8866 eV, and the band edges gave E_v = 1.534 eV and a gap of 2.53 eV. The host has a rearranged form that is 0.44 eV lower in this supercell. Any relaxed cell here may have gained up to that, which the error bars leave out.

## The Ge-on-Np antisite with the Np-on-Ge antisite

The two sites are 3.78 Å apart in the perfect crystal. VASP printed this energy after each step of the relaxation, in eV, and then these last iterations.

```
   1 F= -.13255123E+04 E0= -.13255123E+04  d E =-.238594E-52  mag=    -6.0000
   1 F= -.13291707E+04 E0= -.13291707E+04  d E =-.132917E+04  mag=    -6.0000
   2 F= -.13305314E+04 E0= -.13305314E+04  d E =-.133053E+04  mag=    -6.0000
   3 F= -.13309329E+04 E0= -.13309329E+04  d E =-.133093E+04  mag=    -6.0000
   4 F= -.13314329E+04 E0= -.13314329E+04  d E =-.133143E+04  mag=    -6.0000
   5 F= -.13317050E+04 E0= -.13317050E+04  d E =-.133171E+04  mag=    -6.0000
   6 F= -.13318556E+04 E0= -.13318556E+04  d E =-.133186E+04  mag=    -6.0000
   7 F= -.13319883E+04 E0= -.13319883E+04  d E =-.133199E+04  mag=    -6.0000
   8 F= -.13321102E+04 E0= -.13321102E+04  d E =-.133211E+04  mag=    -6.0000
   9 F= -.13322520E+04 E0= -.13322520E+04  d E =-.133225E+04  mag=    -6.0000
  10 F= -.13323047E+04 E0= -.13323047E+04  d E =-.133230E+04  mag=    -6.0000
  11 F= -.13323635E+04 E0= -.13323635E+04  d E =-.133236E+04  mag=    -6.0000
  12 F= -.13323965E+04 E0= -.13323965E+04  d E =-.133240E+04  mag=    -6.0000
  13 F= -.13324616E+04 E0= -.13324616E+04  d E =-.133246E+04  mag=    -6.0000
  14 F= -.13325241E+04 E0= -.13325241E+04  d E =-.133252E+04  mag=    -6.0000
  15 F= -.13325482E+04 E0= -.13325482E+04  d E =-.133255E+04  mag=    -6.0000
  16 F= -.13325521E+04 E0= -.13325521E+04  d E =-.133255E+04  mag=    -6.0000
  17 F= -.13325950E+04 E0= -.13325950E+04  d E =-.133260E+04  mag=    -6.0000
  18 F= -.13326325E+04 E0= -.13326325E+04  d E =-.133263E+04  mag=    -6.0000
  19 F= -.13326518E+04 E0= -.13326518E+04  d E =-.133265E+04  mag=    -6.0000
  20 F= -.13326693E+04 E0= -.13326693E+04  d E =-.133267E+04  mag=    -6.0000
  21 F= -.13327131E+04 E0= -.13327131E+04  d E =-.133271E+04  mag=    -6.0000
  22 F= -.13327210E+04 E0= -.13327210E+04  d E =-.133272E+04  mag=    -6.0000
  23 F= -.13327313E+04 E0= -.13327313E+04  d E =-.133273E+04  mag=    -6.0000
  24 F= -.13327615E+04 E0= -.13327615E+04  d E =-.133276E+04  mag=    -6.0000
  25 F= -.13327756E+04 E0= -.13327756E+04  d E =-.133278E+04  mag=    -6.0000
  26 F= -.13327869E+04 E0= -.13327869E+04  d E =-.133279E+04  mag=    -6.0000
  27 F= -.13327894E+04 E0= -.13327894E+04  d E =-.133279E+04  mag=    -6.0000
  28 F= -.13328083E+04 E0= -.13328083E+04  d E =-.133281E+04  mag=    -6.0000
  29 F= -.13327985E+04 E0= -.13327985E+04  d E =-.133280E+04  mag=    -6.0000
  30 F= -.13328271E+04 E0= -.13328271E+04  d E =-.133283E+04  mag=    -6.0000
  31 F= -.13328157E+04 E0= -.13328157E+04  d E =-.133282E+04  mag=    -6.0000
  32 F= -.13328497E+04 E0= -.13328497E+04  d E =-.133285E+04  mag=    -6.0000
  33 F= -.13328384E+04 E0= -.13328384E+04  d E =-.133284E+04  mag=    -6.0000
  34 F= -.13328730E+04 E0= -.13328730E+04  d E =-.133287E+04  mag=    -6.0000
  35 F= -.13328629E+04 E0= -.13328629E+04  d E =-.133286E+04  mag=    -6.0000
  36 F= -.13328911E+04 E0= -.13328911E+04  d E =-.133289E+04  mag=    -6.0000
  37 F= -.13328982E+04 E0= -.13328982E+04  d E =-.133290E+04  mag=    -6.0000
  38 F= -.13329085E+04 E0= -.13329085E+04  d E =-.133291E+04  mag=    -6.0000
  39 F= -.13329195E+04 E0= -.13329195E+04  d E =-.133292E+04  mag=    -6.0000
  40 F= -.13329408E+04 E0= -.13329408E+04  d E =-.133294E+04  mag=    -6.0000
  41 F= -.13328111E+04 E0= -.13328111E+04  d E =-.133281E+04  mag=    -6.0000
  42 F= -.13329655E+04 E0= -.13329655E+04  d E =-.133297E+04  mag=    -6.0000
  43 F= -.13329765E+04 E0= -.13329765E+04  d E =-.133298E+04  mag=    -6.0000
  44 F= -.13329832E+04 E0= -.13329832E+04  d E =-.133298E+04  mag=    -6.0000
  45 F= -.13328512E+04 E0= -.13328512E+04  d E =-.133285E+04  mag=    -6.0000
  46 F= -.13330158E+04 E0= -.13330158E+04  d E =-.133302E+04  mag=    -6.0000
  47 F= -.13330392E+04 E0= -.13330392E+04  d E =-.133304E+04  mag=    -6.0000
  48 F= -.13330562E+04 E0= -.13330562E+04  d E =-.133306E+04  mag=    -6.0000
  49 F= -.13330631E+04 E0= -.13330631E+04  d E =-.133306E+04  mag=    -6.0000
  50 F= -.13330767E+04 E0= -.13330767E+04  d E =-.133308E+04  mag=    -6.0000
  51 F= -.13330814E+04 E0= -.13330814E+04  d E =-.133308E+04  mag=    -6.0000
  52 F= -.13330848E+04 E0= -.13330848E+04  d E =-.133308E+04  mag=    -6.0000
  53 F= -.13330947E+04 E0= -.13330947E+04  d E =-.133309E+04  mag=    -6.0000
  54 F= -.13330968E+04 E0= -.13330968E+04  d E =-.133310E+04  mag=    -6.0000
  55 F= -.13331066E+04 E0= -.13331066E+04  d E =-.133311E+04  mag=    -6.0000
  56 F= -.13331039E+04 E0= -.13331039E+04  d E =-.133310E+04  mag=    -6.0000
  57 F= -.13331166E+04 E0= -.13331166E+04  d E =-.133312E+04  mag=    -6.0000
  58 F= -.13331119E+04 E0= -.13331119E+04  d E =-.133311E+04  mag=    -6.0000
  59 F= -.13331283E+04 E0= -.13331283E+04  d E =-.133313E+04  mag=    -6.0000
   1 F= -.13331793E+04 E0= -.13331793E+04  d E =-.585043E-46  mag=    -6.0000

       N       E                     dE             d eps       ncg     rms          rms(c)
DAV:   1    -0.133317924665E+04   -0.13332E+04   -0.80711E-04   656   0.119E-01    0.133E-02
DAV:   2    -0.133317927836E+04   -0.31710E-04   -0.34638E-04   664   0.803E-02    0.129E-02
DAV:   3    -0.133317929327E+04   -0.14906E-04   -0.16569E-04   680   0.471E-02
   1 F= -.13331793E+04 E0= -.13331793E+04  d E =-.585043E-46  mag=    -6.0000

  free  energy   TOTEN  =     -1333.17929327 eV
  energy  without entropy=    -1333.17929327  energy(sigma->0) =    -1333.17929327
```

With the other k-point the same atoms gave this.

```
   1 F= -.13331607E+04 E0= -.13331607E+04  d E =-.167861E-43  mag=    -6.0000
```

Among the native defects, the two relaxed states gave these values.

| State | E_defect − E_perfect (eV) | Far atoms' constant (V) | E_corr (eV) | E_f against the pure elements, at E_F = 0 (eV) |
|---|---|---|---|---|
| Ge-on-Np antisite at 0 | 75.779 | 0.000 | 0.000 | 9.94 |
| Np-on-Ge antisite at 0 | −76.204 | 0.000 | 0.000 | −10.37 |

The pair's cell lies −1333.1793 − (−1333.8866) = 0.707 eV from the perfect one, and its largest force ended at 0.167 eV/Å. The relaxation and the second sampling of k took 285 min of wall time on 16 CPU cores. Far apart the two are cheapest at charges 0 and 0, where they cost (75.779) + (0.000) + (−76.204) + (0.000) = −0.426 eV, counting each one's difference and its correction. Their binding energy is −0.426 − (0.707) = −1.13 ± 0.11 eV, where a positive value means that they attract. The error bar covers the k-points, the corrections and the three relaxations, and leaves out strain between images and the functional. An exchange adds and removes nothing, so the pair costs 0.71 eV under any conditions.

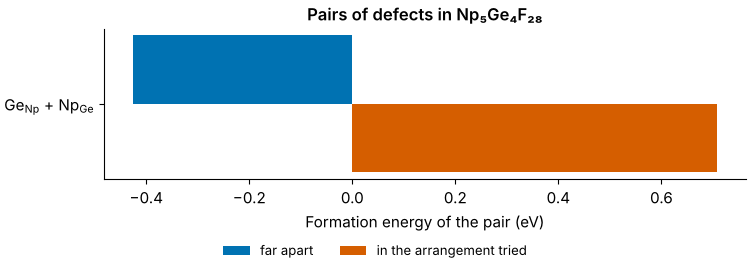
Each neutral pair's formation energy with its two defects far apart, and with the second on the nearest site of its kind to the first one's chosen site, which needn't be the closest pair in the crystal. The difference is their binding energy. A subscript is the site.

One arrangement of each pair was tried: the first defect on its chosen site, and the second on the nearest to that, which needn't be its own best. Another may bind more strongly.
